# The search for the structures of LaYb2Ge3F19

The nominal charges in LaYb2Ge3F19 are La +3, Yb +2, Ge +4 and F -1. A search relaxed 33624 starts, in cells of up to 50 atoms, and found 3798 distinct states, numbered from the lowest. These energies come from a learned interatomic potential, not from DFT, and are for static structures at zero pressure. They are in meV per atom above the lowest state. A structure is given by its space group, its conventional cell in Å and degrees, and one atom of each site, with its Wyckoff position and fractional coordinates. Wave vectors and meshes refer to the primitive cell that was calculated, which isn't always the one printed. An atom's neighbours are those within 1.2 times the distance of its nearest, with each distance scaled by the two atoms' covalent radii, and any within the sum of those radii.

## The course of the search

Of the states, 29 lie within 5 meV/atom of the lowest, 150 within 10, 994 within 25, 2670 within 50 and 3463 within 100. After the first search, 3 more lineages each began from starts of their own, and then all were merged. Before the merger the first search ended at +4.6 meV/atom, and the others at +0.4, +4.6 and +1.7. No start reached the lowest state directly: it came from changing or reordering another, so a lower state may well exist. Within 50 meV/atom of it, starts reached 2666 states, 1992 of them only once and 224 twice. By the Chao1 estimate about 8813 more in that range were missed.

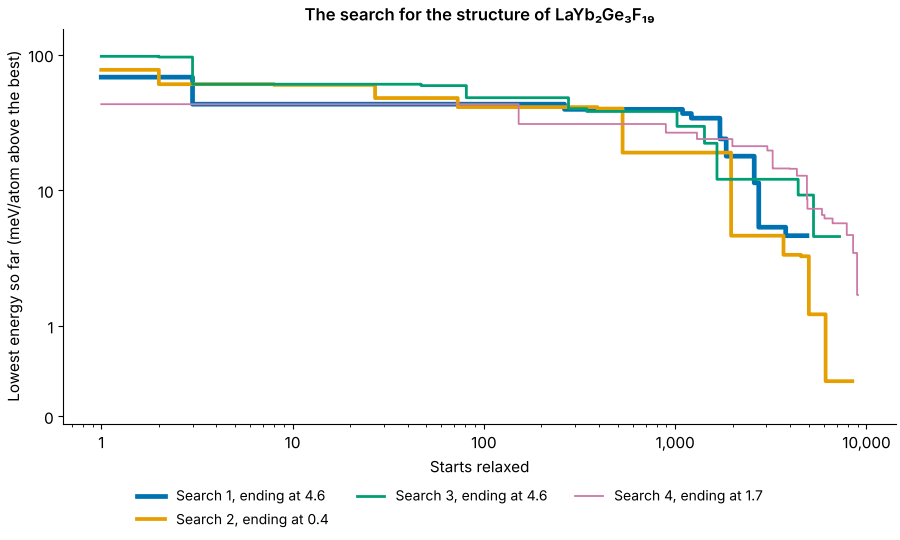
The lowest energy against the number of starts in 4 independent searches, which ended at 4.6, 0.4, 4.6 and 1.7 meV/atom above the lowest state. They were then merged, and 3,960 more starts, not shown, found nothing lower. The energy axis is linear up to 1 meV/atom and logarithmic above.

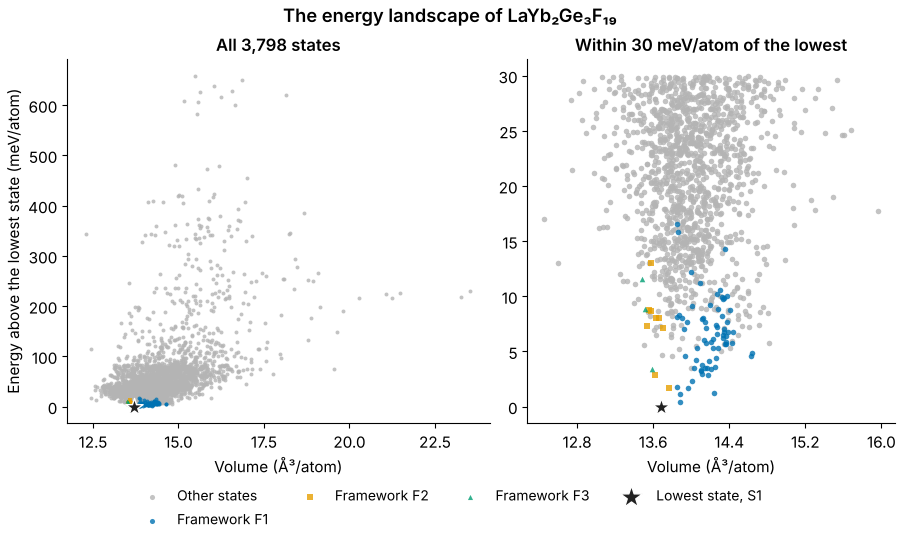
The energy and volume of the 3,798 states that the search relaxed fully, of which 1,421 lie within 30 meV/atom of the lowest. The lowest, S1, has space group P1 and 13.69 Å³/atom. Only the lower starts were followed to the end, so high states are under-counted. A framework's colour marks any state that loosely matches its geometry, in a cell of any size.

## The low-lying structures

S1, with 50 atoms in the cell that was calculated:
P1; a 7.869, b 7.942, c 11.662, α 88.6, β 72.6, γ 79.8
La 0.156 0.104 0.869
La 0.014 0.637 0.250
Yb 0.601 0.992 0.535
Yb 0.767 0.490 0.860
Yb 0.582 0.494 0.550
Yb 0.645 0.009 0.216
Ge 0.569 0.523 0.210
Ge 0.095 0.827 0.542
Ge 0.679 0.013 0.863
Ge 0.121 0.103 0.228
Ge 0.245 0.578 0.881
Ge 0.115 0.368 0.558
F 0.641 0.562 0.052
F 0.156 0.696 0.405
F 0.539 0.750 0.239
F 0.832 0.537 0.433
F 0.158 0.882 0.187
F 0.342 0.048 0.673
F 0.799 0.494 0.204
F 0.059 0.600 0.620
F 0.663 0.027 0.714
F 0.857 0.839 0.544
F 0.919 0.997 0.809
F 0.512 0.492 0.370
F 0.196 0.804 0.907
F 0.717 0.494 0.686
F 0.873 0.821 0.129
F 0.882 0.125 0.241
F 0.025 0.589 0.861
F 0.715 0.782 0.851
F 0.444 0.017 0.913
F 0.151 0.152 0.073
F 0.760 0.869 0.354
F 0.099 0.323 0.262
F 0.903 0.303 0.953
F 0.598 0.296 0.183
F 0.463 0.568 0.901
F 0.362 0.077 0.202
F 0.696 0.229 0.522
F 0.022 0.316 0.725
F 0.500 0.760 0.534
F 0.154 0.542 0.035
F 0.079 0.052 0.380
F 0.653 0.243 0.866
F 0.342 0.366 0.579
F 0.484 0.094 0.398
F 0.346 0.541 0.205
F 0.685 0.012 0.014
F 0.294 0.352 0.848
F 0.347 0.609 0.725
La has 8 or 9 F at 2.28–2.66 Å; Yb has 7 or 8 F at 2.11–2.38 Å; Ge has 3 or 6 F at 1.75–2.03 Å.
Volume 13.69 Å³/atom. Energy 0.0 meV/atom.
By those neighbours, no two La share an anion; the Yb polyhedra share corners and edges with one another and form chains; the Ge polyhedra share corners with one another and form isolated groups. All the bonds between cations and anions together form a three-dimensional network.

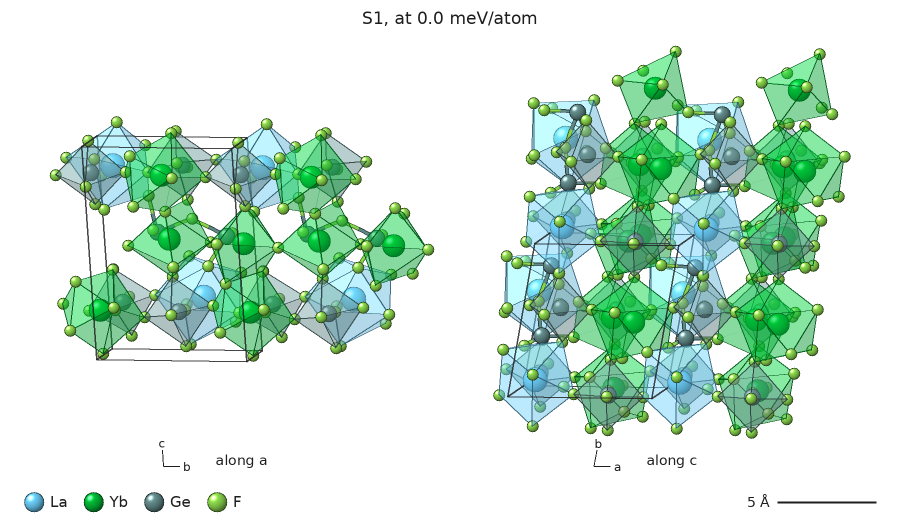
S1, at 0.0 meV/atom, seen along a (left) and along c (right), with its conventional cell outlined. Polyhedra are drawn round La, Yb and Ge where four to nine neighbours enclose it.

S2, with 50 atoms in the cell that was calculated:
P1; a 5.233, b 8.830, c 15.775, α 95.2, β 90.2, γ 107.0
La 0.363 0.725 0.993
La 0.989 0.980 0.848
Yb 0.389 0.753 0.494
Yb 0.994 0.969 0.345
Yb 0.639 0.295 0.251
Yb 0.673 0.307 0.738
Ge 0.711 0.398 0.483
Ge 0.310 0.642 0.253
Ge 0.044 0.063 0.104
Ge 0.679 0.356 0.966
Ge 0.335 0.644 0.739
Ge 0.024 0.064 0.594
F 0.041 0.991 0.205
F 0.075 0.751 0.274
F 0.524 0.517 0.231
F 0.790 0.142 0.319
F 0.589 0.532 0.016
F 0.739 0.443 0.370
F 0.032 0.462 0.230
F 0.314 0.186 0.325
F 0.031 0.469 0.991
F 0.066 0.124 0.490
F 0.315 0.917 0.412
F 0.298 0.672 0.143
F 0.304 0.607 0.362
F 0.273 0.956 0.072
F 0.764 0.897 0.073
F 0.588 0.814 0.270
F 0.761 0.811 0.428
F 0.328 0.228 0.143
F 0.825 0.178 0.141
F 0.951 0.000 0.697
F 0.226 0.814 0.765
F 0.437 0.468 0.710
F 0.919 0.224 0.817
F 0.492 0.528 0.502
F 0.691 0.447 0.861
F 0.997 0.526 0.712
F 0.392 0.147 0.805
F 0.999 0.580 0.507
F 0.055 0.129 0.001
F 0.559 0.929 0.909
F 0.386 0.696 0.633
F 0.288 0.591 0.846
F 0.132 0.894 0.567
F 0.679 0.961 0.567
F 0.672 0.750 0.768
F 0.988 0.781 0.935
F 0.359 0.177 0.630
F 0.913 0.235 0.631
La has 8 F at 2.32–2.61 Å; Yb has 7 or 8 F at 2.09–2.52 Å; Ge has 3 or 6 F at 1.77–1.89 Å.
Volume 13.88 Å³/atom. Energy +0.4 meV/atom.
By those neighbours, the La polyhedra share corners with one another and form chains; the Yb polyhedra share corners with one another and form isolated groups and chains; no two Ge share an anion. All the bonds between cations and anions together form a three-dimensional network.

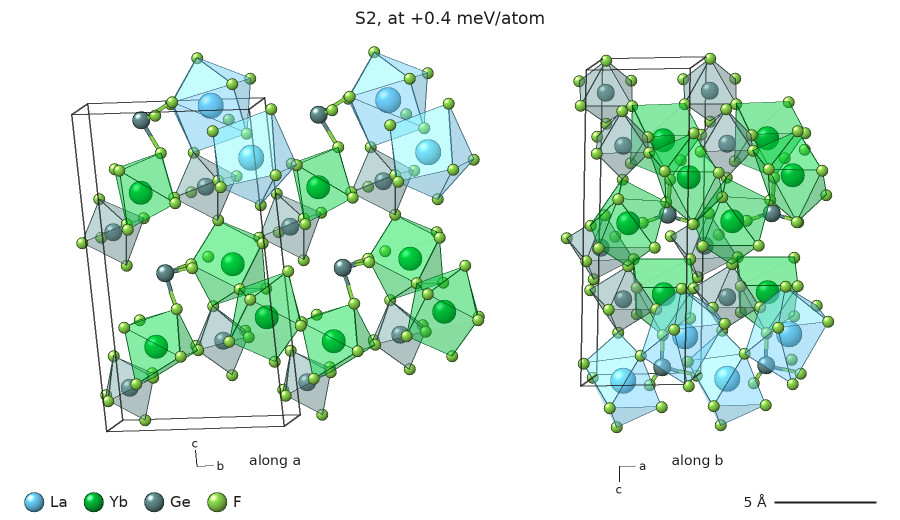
S2, at +0.4 meV/atom, seen along a (left) and along b (right), with its conventional cell outlined. Polyhedra are drawn round La, Yb and Ge where four to nine neighbours enclose it.

S3, with 50 atoms in the cell that was calculated:
P1; a 5.240, b 8.815, c 15.806, α 95.1, β 90.4, γ 107.2
La 0.010 0.020 0.650
La 0.632 0.264 0.007
Yb 0.642 0.259 0.504
Yb 0.321 0.693 0.757
Yb 0.005 0.033 0.159
Yb 0.359 0.706 0.255
Ge 0.314 0.610 0.526
Ge 0.659 0.356 0.751
Ge 0.978 0.928 0.904
Ge 0.321 0.639 0.026
Ge 0.689 0.361 0.257
Ge 0.964 0.945 0.399
F 0.057 0.990 0.800
F 0.316 0.253 0.729
F 0.001 0.471 0.775
F 0.598 0.854 0.689
F 0.055 0.453 0.985
F 0.295 0.547 0.635
F 0.573 0.538 0.776
F 0.070 0.771 0.678
F 0.560 0.523 0.006
F 0.943 0.872 0.501
F 0.431 0.081 0.584
F 0.613 0.321 0.859
F 0.694 0.393 0.642
F 0.320 0.030 0.933
F 0.880 0.103 0.928
F 0.755 0.180 0.732
F 0.972 0.211 0.565
F 0.085 0.755 0.868
F 0.642 0.818 0.866
F 0.969 0.018 0.299
F 0.409 0.191 0.232
F 0.971 0.537 0.284
F 0.687 0.814 0.181
F 0.964 0.489 0.501
F 0.259 0.561 0.134
F 0.476 0.486 0.281
F 0.209 0.860 0.186
F 0.419 0.430 0.492
F 0.926 0.872 0.008
F 0.676 0.074 0.094
F 0.689 0.316 0.364
F 0.699 0.411 0.150
F 0.244 0.110 0.432
F 0.730 0.051 0.429
F 0.919 0.252 0.230
F 0.216 0.195 0.074
F 0.183 0.830 0.362
F 0.680 0.779 0.359
La has 8 F at 2.30–2.57 Å; Yb has 7 or 8 F at 2.09–2.38 Å; Ge has 3 or 6 F at 1.76–1.90 Å.
Volume 13.88 Å³/atom. Energy +1.2 meV/atom.
By those neighbours, no two La share an anion; the Yb polyhedra share corners with one another and form isolated groups and chains; no two Ge share an anion. All the bonds between cations and anions together form a three-dimensional network.

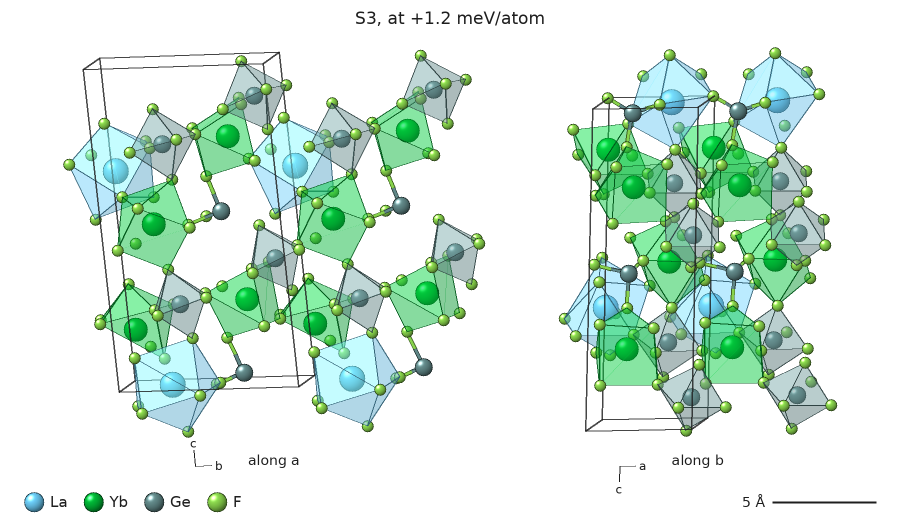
S3, at +1.2 meV/atom, seen along a (left) and along b (right), with its conventional cell outlined. Polyhedra are drawn round La, Yb and Ge where four to nine neighbours enclose it.

S4, with 50 atoms in the cell that was calculated:
Cc; a 16.657, b 5.300, c 16.167, α 90.0, β 94.0, γ 90.0
La 4a 0.128 0.499 0.507
Yb 4a 0.019 0.988 0.668
Yb 4a 0.352 0.004 0.753
Ge 4a 0.319 0.001 0.525
Ge 4a 0.180 0.503 0.753
Ge 4a 0.462 0.485 0.900
F 4a 0.006 0.951 0.803
F 4a 0.126 0.790 0.731
F 4a 0.240 0.224 0.773
F 4a 0.431 0.780 0.686
F 4a 0.228 0.190 0.991
F 4a 0.283 0.981 0.633
F 4a 0.270 0.688 0.775
F 4a 0.407 0.283 0.684
F 4a 0.253 0.722 0.003
F 4a 0.421 0.488 0.495
F 4a 0.037 0.658 0.596
F 4a 0.160 0.526 0.858
F 4a 0.201 0.490 0.647
F 4a 0.015 0.702 0.931
F 4a 0.048 0.173 0.932
F 4a 0.092 0.316 0.733
F 4a 0.089 0.134 0.575
F 4a 0.381 0.285 0.856
F 4a 0.410 0.763 0.858
La has 8 F at 2.32–2.50 Å; Yb has 7 F at 2.11–2.33 Å; Ge has 3 or 6 F at 1.74–1.89 Å.
Volume 14.24 Å³/atom. Energy +1.2 meV/atom.
By those neighbours, no two La share an anion; the Yb polyhedra share corners with one another and form chains; no two Ge share an anion. All the bonds between cations and anions together form a three-dimensional network.

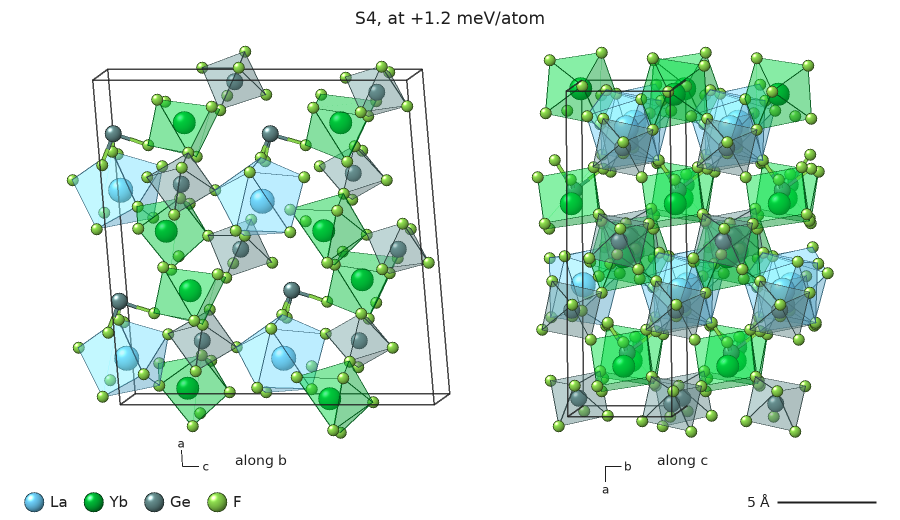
S4, at +1.2 meV/atom, seen along b (left) and along c (right), with its conventional cell outlined. Polyhedra are drawn round La, Yb and Ge where four to nine neighbours enclose it.

S5, with 50 atoms in the cell that was calculated:
Cc; a 16.980, b 5.246, c 15.768, α 90.0, β 96.1, γ 90.0
La 4a 0.988 0.000 0.352
Yb 4a 0.871 0.483 0.497
Yb 4a 0.653 0.021 0.244
Ge 4a 0.697 0.987 0.474
Ge 4a 0.821 0.518 0.246
Ge 4a 0.530 0.498 0.101
F 4a 0.996 0.958 0.201
F 4a 0.873 0.806 0.269
F 4a 0.762 0.238 0.221
F 4a 0.576 0.815 0.314
F 4a 0.787 0.206 0.008
F 4a 0.728 0.980 0.365
F 4a 0.732 0.701 0.219
F 4a 0.609 0.303 0.321
F 4a 0.756 0.721 0.999
F 4a 0.564 0.485 0.498
F 4a 0.958 0.606 0.417
F 4a 0.842 0.541 0.137
F 4a 0.802 0.501 0.355
F 4a 0.977 0.711 0.069
F 4a 0.947 0.195 0.069
F 4a 0.908 0.331 0.268
F 4a 0.893 0.131 0.436
F 4a 0.614 0.296 0.138
F 4a 0.587 0.773 0.138
La has 8 F at 2.30–2.53 Å; Yb has 7 or 8 F at 2.10–2.41 Å; Ge has 3 or 6 F at 1.75–1.87 Å.
Volume 13.97 Å³/atom. Energy +1.7 meV/atom.
By those neighbours, no two La share an anion; no two Yb share an anion; no two Ge share an anion. All the bonds between cations and anions together form a three-dimensional network.

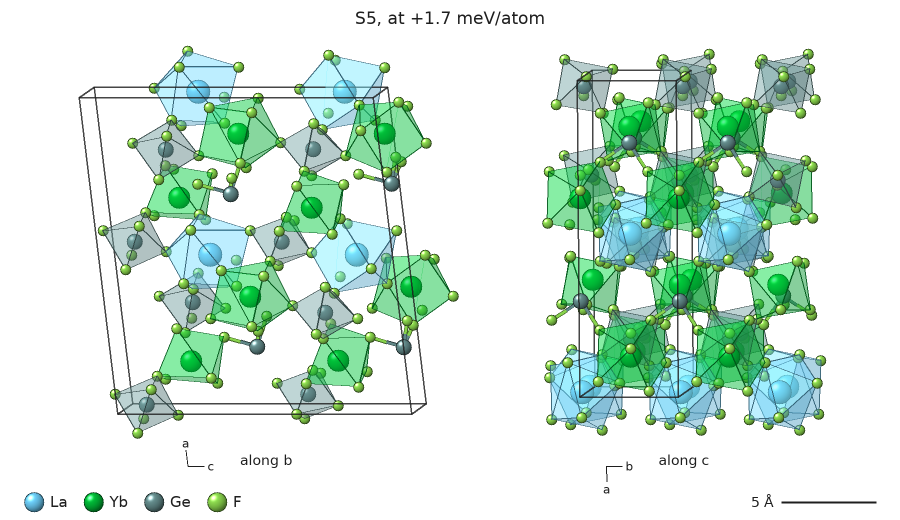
S5, at +1.7 meV/atom, seen along b (left) and along c (right), with its conventional cell outlined. Polyhedra are drawn round La, Yb and Ge where four to nine neighbours enclose it.

S6, with 50 atoms in the cell that was calculated:
P1; a 7.933, b 7.938, c 11.636, α 73.1, β 89.4, γ 79.5
La 0.371 0.995 0.750
La 0.498 0.212 0.146
Yb 0.883 0.823 0.133
Yb 0.006 0.401 0.460
Yb 0.509 0.417 0.455
Yb 0.998 0.366 0.780
Ge 0.482 0.446 0.782
Ge 0.191 0.928 0.444
Ge 0.965 0.314 0.137
Ge 0.909 0.885 0.781
Ge 0.401 0.745 0.124
Ge 0.659 0.868 0.446
F 0.444 0.374 0.938
F 0.308 0.867 0.587
F 0.254 0.476 0.750
F 0.470 0.169 0.569
F 0.133 0.848 0.816
F 0.954 0.648 0.312
F 0.514 0.219 0.785
F 0.423 0.950 0.376
F 0.927 0.302 0.290
F 0.181 0.166 0.436
F 0.976 0.075 0.166
F 0.512 0.507 0.623
F 0.168 0.787 0.107
F 0.535 0.278 0.324
F 0.198 0.150 0.866
F 0.886 0.117 0.778
F 0.377 0.959 0.146
F 0.191 0.271 0.170
F 0.962 0.548 0.108
F 0.878 0.838 0.941
F 0.126 0.237 0.642
F 0.685 0.906 0.757
F 0.693 0.051 0.049
F 0.711 0.417 0.810
F 0.408 0.534 0.103
F 0.934 0.647 0.797
F 0.775 0.303 0.497
F 0.713 0.948 0.281
F 0.240 0.496 0.468
F 0.427 0.839 0.969
F 0.946 0.935 0.627
F 0.741 0.357 0.106
F 0.645 0.651 0.420
F 0.919 0.529 0.595
F 0.464 0.667 0.787
F 0.998 0.335 0.982
F 0.633 0.712 0.149
F 0.390 0.643 0.281
La has 8 or 9 F at 2.32–2.57 Å; Yb has 7 or 8 F at 2.10–2.49 Å; Ge has 3 or 6 F at 1.75–2.02 Å.
Volume 13.77 Å³/atom. Energy +1.7 meV/atom.
By those neighbours, no two La share an anion; the Yb polyhedra share corners and edges with one another and form chains; the Ge polyhedra share corners with one another and form isolated groups. All the bonds between cations and anions together form a three-dimensional network.

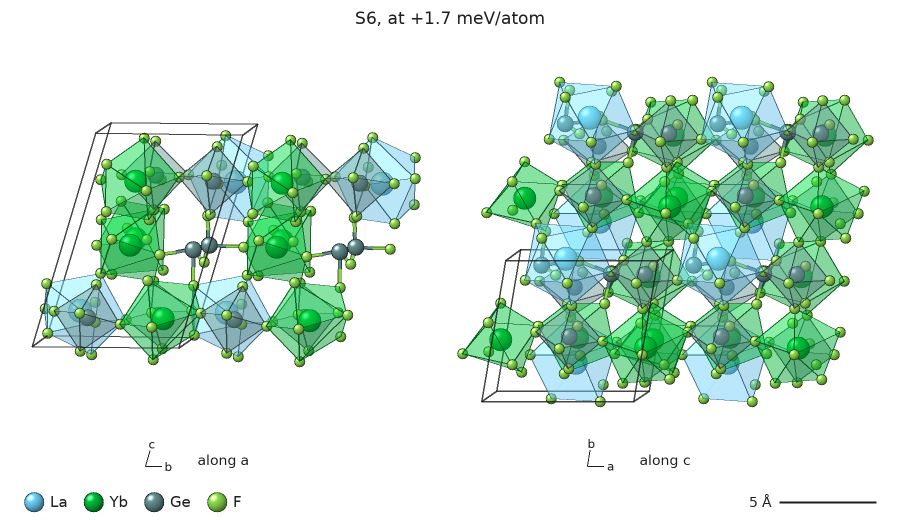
S6, at +1.7 meV/atom, seen along a (left) and along c (right), with its conventional cell outlined. Polyhedra are drawn round La, Yb and Ge where four to nine neighbours enclose it.

S7, with 50 atoms in the cell that was calculated:
P1; a 5.299, b 8.719, c 15.773, α 85.3, β 89.7, γ 72.6
La 0.681 0.716 0.243
La 0.359 0.270 0.993
Yb 0.370 0.255 0.497
Yb 0.980 0.031 0.349
Yb 0.991 0.037 0.840
Yb 0.641 0.710 0.742
Ge 0.695 0.611 0.481
Ge 0.349 0.344 0.251
Ge 0.010 0.931 0.091
Ge 0.671 0.647 0.969
Ge 0.312 0.364 0.744
Ge 0.041 0.946 0.598
F 0.928 0.959 0.203
F 0.691 0.234 0.270
F 0.013 0.461 0.229
F 0.348 0.861 0.323
F 0.943 0.465 0.012
F 0.716 0.549 0.371
F 0.436 0.528 0.227
F 0.883 0.809 0.345
F 0.444 0.525 0.997
F 0.068 0.880 0.495
F 0.611 0.088 0.415
F 0.393 0.307 0.142
F 0.319 0.387 0.360
F 0.668 0.029 0.069
F 0.088 0.114 0.078
F 0.245 0.168 0.270
F 0.063 0.191 0.430
F 0.935 0.743 0.114
F 0.345 0.829 0.125
F 0.027 0.019 0.700
F 0.589 0.192 0.770
F 0.032 0.540 0.716
F 0.315 0.820 0.817
F 0.040 0.478 0.502
F 0.732 0.562 0.862
F 0.524 0.488 0.719
F 0.795 0.860 0.814
F 0.581 0.430 0.509
F 0.063 0.889 0.983
F 0.314 0.081 0.906
F 0.318 0.314 0.637
F 0.295 0.418 0.850
F 0.764 0.115 0.568
F 0.277 0.053 0.573
F 0.082 0.254 0.770
F 0.774 0.201 0.927
F 0.822 0.830 0.633
F 0.322 0.779 0.638
La has 7 or 8 F at 2.28–2.55 Å; Yb has 7 or 8 F at 2.11–2.48 Å (uncounted ones from 2.53); Ge has 3 or 6 F at 1.76–1.89 Å.
Volume 13.86 Å³/atom. Energy +1.7 meV/atom.
By those neighbours, no two La share an anion; the Yb polyhedra share corners with one another and form chains; no two Ge share an anion. All the bonds between cations and anions together form a three-dimensional network.

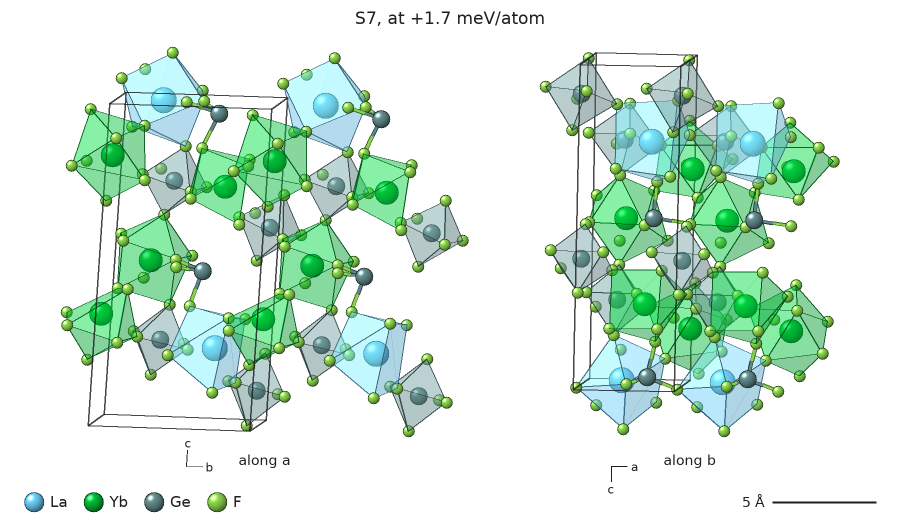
S7, at +1.7 meV/atom, seen along a (left) and along b (right), with its conventional cell outlined. Polyhedra are drawn round La, Yb and Ge where four to nine neighbours enclose it.

S8, with 50 atoms in the cell that was calculated:
P1; a 5.323, b 8.748, c 15.815, α 85.4, β 89.8, γ 72.7
La 0.629 0.736 0.005
La 0.337 0.290 0.261
Yb 0.618 0.748 0.507
Yb 0.009 0.966 0.657
Yb 0.359 0.294 0.751
Yb 0.028 0.964 0.162
Ge 0.297 0.391 0.521
Ge 0.689 0.641 0.747
Ge 0.953 0.066 0.898
Ge 0.313 0.362 0.023
Ge 0.667 0.653 0.260
Ge 0.987 0.059 0.411
F 0.968 0.990 0.796
F 0.921 0.750 0.726
F 0.477 0.517 0.769
F 0.201 0.146 0.680
F 0.398 0.546 0.981
F 0.269 0.445 0.632
F 0.965 0.461 0.770
F 0.680 0.179 0.677
F 0.963 0.482 0.005
F 0.942 0.113 0.517
F 0.700 0.911 0.587
F 0.696 0.675 0.856
F 0.699 0.602 0.638
F 0.724 0.958 0.926
F 0.227 0.897 0.929
F 0.415 0.815 0.729
F 0.250 0.810 0.572
F 0.673 0.231 0.856
F 0.174 0.179 0.859
F 0.057 0.014 0.303
F 0.768 0.828 0.236
F 0.579 0.472 0.288
F 0.108 0.192 0.168
F 0.498 0.528 0.496
F 0.305 0.444 0.130
F 0.002 0.538 0.284
F 0.651 0.133 0.180
F 0.999 0.567 0.495
F 0.935 0.137 0.998
F 0.385 0.920 0.094
F 0.620 0.701 0.367
F 0.705 0.602 0.154
F 0.896 0.881 0.432
F 0.330 0.960 0.433
F 0.328 0.758 0.237
F 0.961 0.810 0.075
F 0.654 0.165 0.379
F 0.070 0.240 0.381
La has 7 or 8 F at 2.28–2.51 Å; Yb has 7 or 8 F at 2.11–2.44 Å; Ge has 3 or 6 F at 1.75–1.89 Å.
Volume 14.01 Å³/atom. Energy +2.3 meV/atom.
By those neighbours, no two La share an anion; the Yb polyhedra share corners with one another and form isolated groups and chains; no two Ge share an anion. All the bonds between cations and anions together form a three-dimensional network.

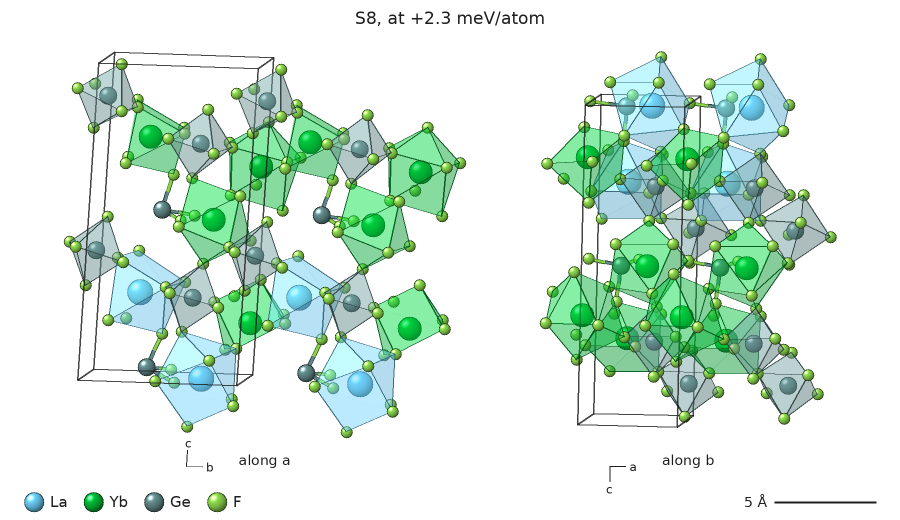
S8, at +2.3 meV/atom, seen along a (left) and along b (right), with its conventional cell outlined. Polyhedra are drawn round La, Yb and Ge where four to nine neighbours enclose it.

S9, with 50 atoms in the cell that was calculated:
P1; a 7.882, b 7.919, c 11.654, α 88.8, β 72.2, γ 79.6
La 0.161 0.104 0.871
La 0.017 0.633 0.250
Yb 0.598 0.013 0.538
Yb 0.770 0.484 0.860
Yb 0.579 0.519 0.553
Yb 0.646 0.008 0.217
Ge 0.576 0.518 0.210
Ge 0.120 0.821 0.550
Ge 0.693 0.003 0.856
Ge 0.124 0.100 0.228
Ge 0.247 0.578 0.884
Ge 0.121 0.369 0.561
F 0.636 0.564 0.053
F 0.119 0.708 0.416
F 0.550 0.745 0.244
F 0.830 0.533 0.425
F 0.162 0.878 0.189
F 0.338 0.043 0.669
F 0.809 0.488 0.195
F 0.057 0.602 0.626
F 0.710 0.019 0.699
F 0.637 0.762 0.595
F 0.933 0.987 0.816
F 0.529 0.475 0.367
F 0.195 0.803 0.917
F 0.723 0.468 0.689
F 0.874 0.820 0.132
F 0.887 0.124 0.236
F 0.026 0.586 0.867
F 0.728 0.773 0.842
F 0.459 0.009 0.890
F 0.167 0.144 0.071
F 0.764 0.876 0.366
F 0.106 0.322 0.258
F 0.904 0.299 0.957
F 0.601 0.291 0.177
F 0.467 0.566 0.901
F 0.366 0.071 0.205
F 0.691 0.246 0.524
F 0.029 0.312 0.727
F 0.366 0.737 0.514
F 0.163 0.533 0.038
F 0.075 0.057 0.381
F 0.661 0.233 0.865
F 0.345 0.369 0.583
F 0.477 0.089 0.400
F 0.348 0.543 0.217
F 0.677 0.998 0.012
F 0.301 0.353 0.845
F 0.342 0.620 0.729
La has 8 or 9 F at 2.28–2.63 Å; Yb has 6 or 8 F at 2.08–2.37 Å; Ge has 3 or 6 F at 1.75–2.00 Å.
Volume 13.62 Å³/atom. Energy +2.8 meV/atom.
By those neighbours, no two La share an anion; the Yb polyhedra share corners and edges with one another and form chains; the Ge polyhedra share corners with one another and form isolated groups. All the bonds between cations and anions together form a three-dimensional network.

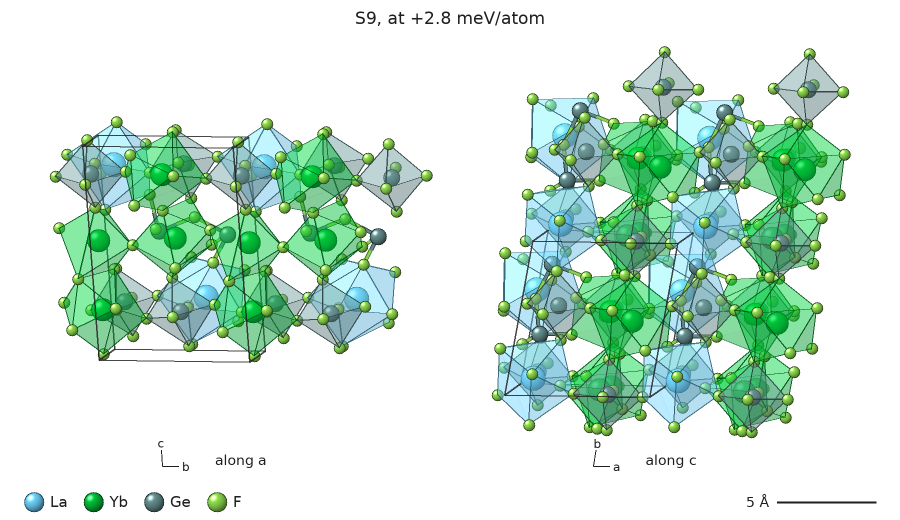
S9, at +2.8 meV/atom, seen along a (left) and along c (right), with its conventional cell outlined. Polyhedra are drawn round La, Yb and Ge where four to nine neighbours enclose it.

S10, with 50 atoms in the cell that was calculated:
P1; a 5.309, b 7.944, c 16.897, α 84.3, β 89.8, γ 89.8
La 0.196 0.018 0.087
La 0.697 0.305 0.212
Yb 0.200 0.523 0.379
Yb 0.715 0.029 0.602
Yb 0.214 0.336 0.705
Yb 0.712 0.522 0.867
Ge 0.211 0.066 0.426
Ge 0.213 0.512 0.038
Ge 0.708 0.805 0.258
Ge 0.706 0.062 0.899
Ge 0.697 0.524 0.549
Ge 0.201 0.818 0.753
F 0.711 0.605 0.221
F 0.008 0.455 0.119
F 0.970 0.565 0.486
F 0.465 0.380 0.322
F 0.940 0.008 0.493
F 0.196 0.284 0.456
F 0.505 0.577 0.462
F 0.975 0.371 0.313
F 0.420 0.016 0.513
F 0.706 0.010 0.291
F 0.295 0.189 0.187
F 0.200 0.725 0.060
F 0.222 0.300 0.014
F 0.985 0.858 0.201
F 0.508 0.876 0.177
F 0.482 0.473 0.100
F 0.800 0.134 0.113
F 0.910 0.723 0.338
F 0.435 0.740 0.318
F 0.402 0.886 0.671
F 0.412 0.486 0.604
F 0.418 0.572 0.955
F 0.950 0.370 0.800
F 0.510 0.986 0.987
F 0.706 0.278 0.937
F 0.949 0.554 0.973
F 0.200 0.617 0.717
F 0.984 0.005 0.962
F 0.197 0.020 0.787
F 0.046 0.161 0.634
F 0.697 0.739 0.568
F 0.699 0.307 0.529
F 0.453 0.388 0.803
F 0.920 0.865 0.695
F 0.884 0.472 0.635
F 0.546 0.193 0.680
F 0.472 0.747 0.812
F 0.993 0.730 0.832
La has 8 F at 2.32–2.58 Å; Yb has 7 or 8 F at 2.09–2.42 Å; Ge has 3 or 6 F at 1.76–1.89 Å.
Volume 14.18 Å³/atom. Energy +2.9 meV/atom.
By those neighbours, the La polyhedra share corners with one another and form chains; the Yb polyhedra share corners with one another and form isolated groups and chains; no two Ge share an anion. All the bonds between cations and anions together form a three-dimensional network.

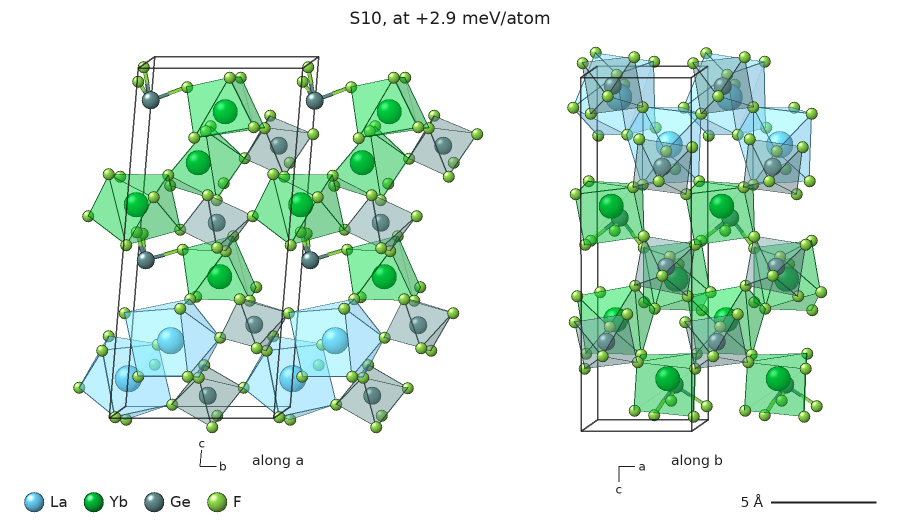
S10, at +2.9 meV/atom, seen along a (left) and along b (right), with its conventional cell outlined. Polyhedra are drawn round La, Yb and Ge where four to nine neighbours enclose it.

S11, with 50 atoms in the cell that was calculated:
Cc; a 16.838, b 5.392, c 15.600, α 90.0, β 94.6, γ 90.0
La 4a 0.355 0.012 0.760
Yb 4a 0.126 0.491 0.505
Yb 4a 0.018 0.992 0.656
Ge 4a 0.301 0.994 0.518
Ge 4a 0.173 0.507 0.753
Ge 4a 0.473 0.488 0.908
F 4a 0.498 0.459 0.799
F 4a 0.120 0.791 0.732
F 4a 0.232 0.235 0.776
F 4a 0.430 0.769 0.676
F 4a 0.215 0.219 0.993
F 4a 0.273 0.990 0.630
F 4a 0.262 0.684 0.779
F 4a 0.411 0.277 0.669
F 4a 0.234 0.738 0.995
F 4a 0.446 0.504 0.515
F 4a 0.046 0.658 0.586
F 4a 0.152 0.526 0.863
F 4a 0.195 0.500 0.643
F 4a 0.024 0.698 0.929
F 4a 0.060 0.170 0.931
F 4a 0.086 0.322 0.731
F 4a 0.096 0.159 0.572
F 4a 0.385 0.312 0.875
F 4a 0.418 0.764 0.879
La has 7 F at 2.26–2.45 Å; Yb has 8 F at 2.12–2.41 Å; Ge has 3 or 6 F at 1.77–1.87 Å.
Volume 14.12 Å³/atom. Energy +3.0 meV/atom.
By those neighbours, no two La share an anion; the Yb polyhedra share corners with one another and form chains; no two Ge share an anion. All the bonds between cations and anions together form a three-dimensional network.

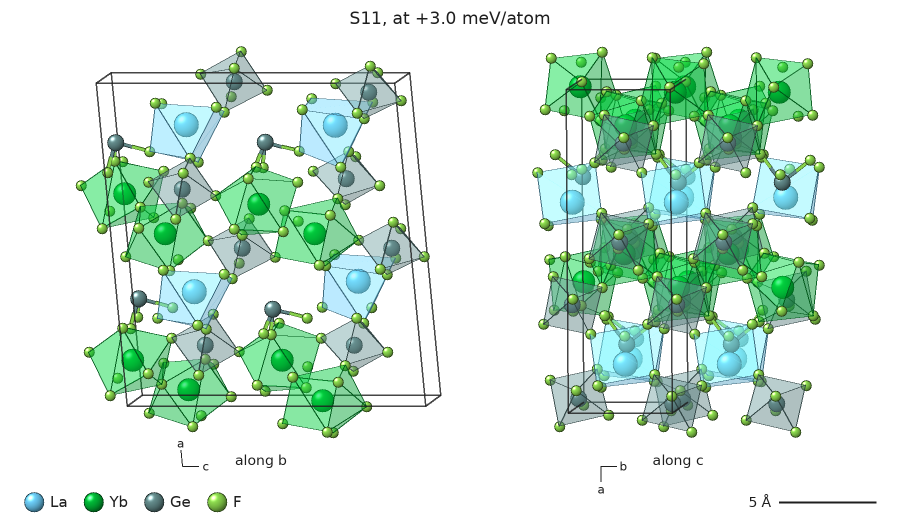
S11, at +3.0 meV/atom, seen along b (left) and along c (right), with its conventional cell outlined. Polyhedra are drawn round La, Yb and Ge where four to nine neighbours enclose it.

S12, with 50 atoms in the cell that was calculated:
P1; a 5.345, b 7.889, c 16.807, α 95.8, β 90.5, γ 90.3
La 0.296 0.690 0.209
La 0.256 0.472 0.858
Yb 0.803 0.984 0.094
Yb 0.796 0.471 0.376
Yb 0.290 0.979 0.593
Yb 0.790 0.683 0.701
Ge 0.791 0.928 0.418
Ge 0.773 0.484 0.043
Ge 0.287 0.189 0.253
Ge 0.295 0.954 0.920
Ge 0.305 0.477 0.548
Ge 0.810 0.171 0.750
F 0.294 0.390 0.218
F 0.957 0.534 0.130
F 0.043 0.435 0.480
F 0.533 0.617 0.321
F 0.068 0.990 0.483
F 0.803 0.712 0.453
F 0.512 0.415 0.466
F 0.023 0.626 0.311
F 0.586 0.991 0.505
F 0.278 0.984 0.288
F 0.682 0.821 0.181
F 0.775 0.265 0.063
F 0.774 0.704 0.024
F 0.009 0.141 0.194
F 0.489 0.116 0.174
F 0.491 0.519 0.097
F 0.147 0.862 0.117
F 0.081 0.272 0.333
F 0.555 0.252 0.317
F 0.634 0.134 0.660
F 0.574 0.504 0.612
F 0.590 0.430 0.953
F 0.061 0.682 0.794
F 0.488 0.996 0.013
F 0.282 0.729 0.942
F 0.046 0.446 0.982
F 0.875 0.390 0.736
F 0.009 0.000 0.981
F 0.784 0.958 0.772
F 0.955 0.846 0.621
F 0.285 0.260 0.568
F 0.320 0.691 0.525
F 0.557 0.615 0.795
F 0.103 0.125 0.699
F 0.102 0.533 0.629
F 0.456 0.818 0.671
F 0.530 0.238 0.801
F 0.986 0.218 0.841
La has 7 or 8 F at 2.28–2.55 Å; Yb has 7 or 8 F at 2.09–2.48 Å; Ge has 3 or 6 F at 1.75–1.87 Å.
Volume 14.10 Å³/atom. Energy +3.3 meV/atom.
By those neighbours, no two La share an anion; the Yb polyhedra share corners with one another and form isolated groups and chains; no two Ge share an anion. All the bonds between cations and anions together form a three-dimensional network.

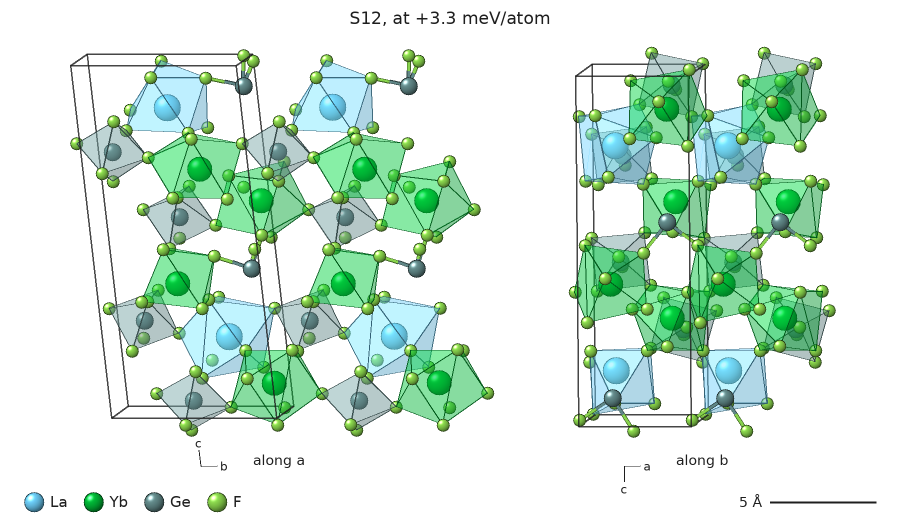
S12, at +3.3 meV/atom, seen along a (left) and along b (right), with its conventional cell outlined. Polyhedra are drawn round La, Yb and Ge where four to nine neighbours enclose it.

S13, with 50 atoms in the cell that was calculated:
P1; a 5.331, b 7.987, c 16.621, α 95.1, β 90.4, γ 90.6
La 0.786 0.014 0.913
La 0.838 0.525 0.640
Yb 0.298 0.310 0.797
Yb 0.295 0.027 0.398
Yb 0.794 0.342 0.297
Yb 0.291 0.520 0.130
Ge 0.799 0.049 0.575
Ge 0.781 0.509 0.955
Ge 0.271 0.823 0.744
Ge 0.287 0.063 0.103
Ge 0.318 0.521 0.453
Ge 0.803 0.816 0.244
F 0.189 0.606 0.758
F 0.988 0.449 0.874
F 0.041 0.555 0.513
F 0.523 0.391 0.701
F 0.077 0.008 0.508
F 0.811 0.273 0.555
F 0.500 0.568 0.545
F 0.022 0.311 0.704
F 0.602 0.015 0.482
F 0.312 0.036 0.724
F 0.643 0.188 0.822
F 0.814 0.720 0.933
F 0.754 0.300 0.980
F 0.978 0.873 0.792
F 0.434 0.849 0.837
F 0.514 0.486 0.888
F 0.169 0.145 0.883
F 0.105 0.782 0.650
F 0.555 0.755 0.696
F 0.597 0.884 0.324
F 0.605 0.485 0.400
F 0.570 0.572 0.036
F 0.053 0.372 0.199
F 0.482 0.982 0.015
F 0.294 0.275 0.061
F 0.041 0.543 0.024
F 0.803 0.617 0.283
F 0.010 0.007 0.038
F 0.808 0.013 0.206
F 0.968 0.160 0.363
F 0.322 0.736 0.434
F 0.312 0.303 0.471
F 0.553 0.389 0.195
F 0.081 0.864 0.304
F 0.136 0.473 0.364
F 0.469 0.193 0.320
F 0.535 0.742 0.182
F 0.013 0.726 0.166
La has 8 F at 2.27–2.73 Å; Yb has 7 or 8 F at 2.10–2.46 Å; Ge has 3 or 6 F at 1.75–1.89 Å.
Volume 14.10 Å³/atom. Energy +3.3 meV/atom.
By those neighbours, no two La share an anion; the Yb polyhedra share corners with one another and form isolated groups and chains; no two Ge share an anion. All the bonds between cations and anions together form a three-dimensional network.

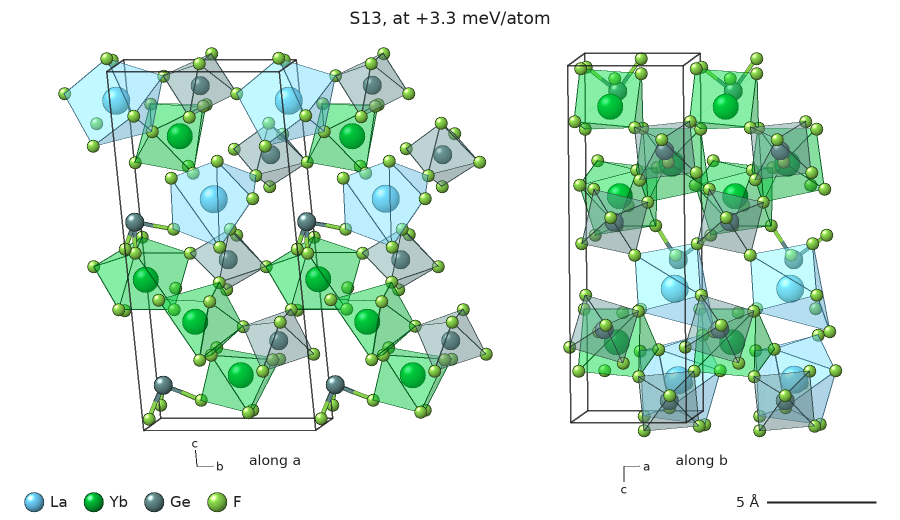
S13, at +3.3 meV/atom, seen along a (left) and along b (right), with its conventional cell outlined. Polyhedra are drawn round La, Yb and Ge where four to nine neighbours enclose it.

S14, with 50 atoms in the cell that was calculated:
P1; a 5.327, b 7.910, c 16.978, α 83.4, β 90.0, γ 90.0
La 0.696 0.693 0.791
La 0.212 0.693 0.291
Yb 0.187 0.984 0.906
Yb 0.196 0.476 0.626
Yb 0.721 0.983 0.406
Yb 0.711 0.476 0.126
Ge 0.213 0.935 0.579
Ge 0.212 0.481 0.957
Ge 0.704 0.192 0.749
Ge 0.694 0.935 0.079
Ge 0.695 0.481 0.457
Ge 0.203 0.192 0.249
F 0.704 0.392 0.783
F 0.023 0.534 0.872
F 0.966 0.437 0.520
F 0.447 0.619 0.686
F 0.930 0.995 0.518
F 0.201 0.717 0.549
F 0.503 0.423 0.543
F 0.959 0.631 0.687
F 0.412 0.993 0.490
F 0.711 0.989 0.715
F 0.309 0.823 0.820
F 0.207 0.264 0.937
F 0.213 0.698 0.976
F 0.984 0.142 0.806
F 0.504 0.118 0.829
F 0.492 0.518 0.901
F 0.842 0.862 0.884
F 0.909 0.276 0.668
F 0.433 0.256 0.688
F 0.403 0.118 0.329
F 0.416 0.518 0.401
F 0.405 0.423 0.043
F 0.946 0.630 0.187
F 0.495 0.993 0.990
F 0.708 0.717 0.049
F 0.942 0.437 0.020
F 0.204 0.392 0.284
F 0.977 0.995 0.018
F 0.197 0.989 0.215
F 0.066 0.862 0.384
F 0.700 0.264 0.437
F 0.695 0.698 0.476
F 0.458 0.619 0.185
F 0.923 0.142 0.306
F 0.884 0.533 0.372
F 0.599 0.822 0.320
F 0.475 0.256 0.188
F 0.998 0.276 0.168
La has 8 F at 2.31–2.54 Å; Yb has 7 or 8 F at 2.09–2.43 Å; Ge has 3 or 6 F at 1.75–1.86 Å.
Volume 14.21 Å³/atom. Energy +3.4 meV/atom.
By those neighbours, no two La share an anion; no two Yb share an anion; no two Ge share an anion. All the bonds between cations and anions together form a three-dimensional network.

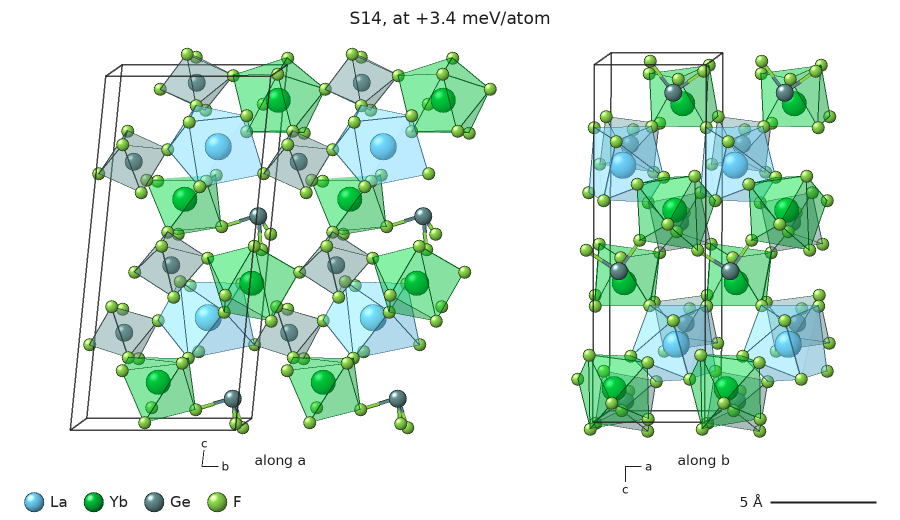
S14, at +3.4 meV/atom, seen along a (left) and along b (right), with its conventional cell outlined. Polyhedra are drawn round La, Yb and Ge where four to nine neighbours enclose it.

S15, with 50 atoms in the cell that was calculated:
P1; a 7.908, b 7.914, c 11.714, α 70.3, β 86.1, γ 79.9
La 0.372 0.011 0.752
La 0.355 0.301 0.163
Yb 0.970 0.683 0.140
Yb 0.035 0.428 0.464
Yb 0.521 0.471 0.450
Yb 0.990 0.363 0.791
Ge 0.474 0.454 0.791
Ge 0.119 0.911 0.491
Ge 0.880 0.195 0.149
Ge 0.906 0.881 0.792
Ge 0.449 0.789 0.117
Ge 0.619 0.951 0.445
F 0.422 0.382 0.946
F 0.303 0.902 0.583
F 0.453 0.681 0.786
F 0.471 0.209 0.569
F 0.128 0.852 0.818
F 0.819 0.076 0.303
F 0.248 0.479 0.756
F 0.435 0.022 0.345
F 0.786 0.357 0.468
F 0.104 0.159 0.439
F 0.910 0.984 0.118
F 0.518 0.519 0.631
F 0.219 0.803 0.105
F 0.505 0.333 0.325
F 0.131 0.243 0.646
F 0.879 0.113 0.786
F 0.476 0.878 0.958
F 0.099 0.149 0.194
F 0.857 0.409 0.177
F 0.865 0.812 0.951
F 0.926 0.534 0.606
F 0.690 0.909 0.753
F 0.185 0.145 0.875
F 0.510 0.224 0.797
F 0.422 0.695 0.277
F 0.934 0.648 0.799
F 0.924 0.674 0.325
F 0.662 0.236 0.111
F 0.153 0.459 0.277
F 0.479 0.572 0.101
F 0.958 0.948 0.629
F 0.936 0.305 0.994
F 0.628 0.725 0.431
F 0.253 0.544 0.478
F 0.701 0.427 0.816
F 0.136 0.526 0.050
F 0.676 0.758 0.144
F 0.419 0.012 0.122
La has 9 F at 2.36–2.53 Å; Yb has 7 or 8 F at 2.11–2.38 Å; Ge has 2 to 6 F at 1.76–2.05 Å.
Volume 13.59 Å³/atom. Energy +3.5 meV/atom.
By those neighbours, no two La share an anion; the Yb polyhedra share corners and edges with one another and form chains; the Ge polyhedra share corners with one another and form isolated groups. All the bonds between cations and anions together form a three-dimensional network.

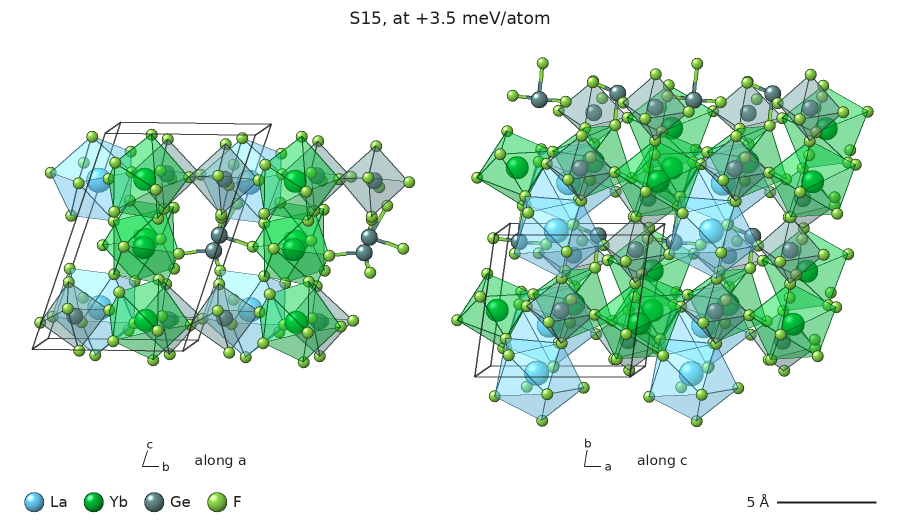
S15, at +3.5 meV/atom, seen along a (left) and along c (right), with its conventional cell outlined. Polyhedra are drawn round La, Yb and Ge where four to nine neighbours enclose it.

S16, with 50 atoms in the cell that was calculated:
Pc; a 7.870, b 5.375, c 16.613, α 90.0, β 95.3, γ 90.0
La 2a 0.514 0.717 0.641
Yb 2a 0.002 0.755 0.906
Yb 2a 0.300 0.255 0.798
Ge 2a 0.037 0.745 0.583
Ge 2a 0.502 0.776 0.952
Ge 2a 0.812 0.274 0.748
F 2a 0.592 0.337 0.762
F 2a 0.446 0.580 0.867
F 2a 0.536 0.488 0.517
F 2a 0.369 0.017 0.702
F 2a 0.990 0.465 0.517
F 2a 0.258 0.740 0.554
F 2a 0.561 0.027 0.537
F 2a 0.302 0.519 0.702
F 2a 0.984 0.945 0.492
F 2a 0.026 0.248 0.725
F 2a 0.163 0.923 0.827
F 2a 0.720 0.755 0.931
F 2a 0.284 0.790 0.974
F 2a 0.857 0.566 0.799
F 2a 0.846 0.098 0.837
F 2a 0.477 0.048 0.889
F 2a 0.135 0.421 0.878
F 2a 0.766 0.447 0.655
F 2a 0.746 0.995 0.694
La has 7 F at 2.28–2.46 Å; Yb has 8 F at 2.11–2.47 Å; Ge has 3 or 6 F at 1.76–1.87 Å.
Volume 14.00 Å³/atom. Energy +3.5 meV/atom.
By those neighbours, no two La share an anion; the Yb polyhedra share corners with one another and form chains; no two Ge share an anion. All the bonds between cations and anions together form a three-dimensional network.

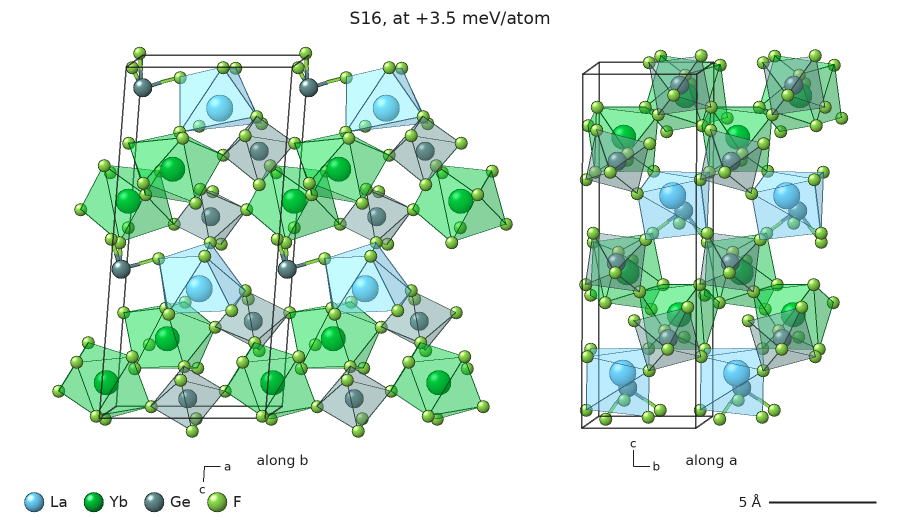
S16, at +3.5 meV/atom, seen along b (left) and along a (right), with its conventional cell outlined. Polyhedra are drawn round La, Yb and Ge where four to nine neighbours enclose it.

S17, with 50 atoms in the cell that was calculated:
Pc; a 7.830, b 5.410, c 16.756, α 90.0, β 95.0, γ 90.0
La 2a 0.541 0.228 0.636
Yb 2a 0.031 0.248 0.904
Yb 2a 0.332 0.748 0.797
Ge 2a 0.058 0.248 0.579
Ge 2a 0.529 0.267 0.951
Ge 2a 0.839 0.763 0.750
F 2a 0.621 0.797 0.771
F 2a 0.475 0.078 0.865
F 2a 0.566 0.998 0.514
F 2a 0.389 0.516 0.698
F 2a 0.010 0.978 0.512
F 2a 0.282 0.239 0.553
F 2a 0.587 0.543 0.537
F 2a 0.345 0.014 0.702
F 2a 0.013 0.458 0.492
F 2a 0.053 0.751 0.724
F 2a 0.884 0.583 0.837
F 2a 0.194 0.416 0.825
F 2a 0.748 0.255 0.930
F 2a 0.500 0.544 0.892
F 2a 0.880 0.052 0.801
F 2a 0.780 0.939 0.660
F 2a 0.779 0.486 0.695
F 2a 0.310 0.277 0.973
F 2a 0.165 0.916 0.875
La has 7 F at 2.27–2.46 Å; Yb has 8 F at 2.12–2.41 Å; Ge has 3 or 6 F at 1.76–1.87 Å.
Volume 14.14 Å³/atom. Energy +3.5 meV/atom.
By those neighbours, no two La share an anion; the Yb polyhedra share corners with one another and form chains; no two Ge share an anion. All the bonds between cations and anions together form a three-dimensional network.

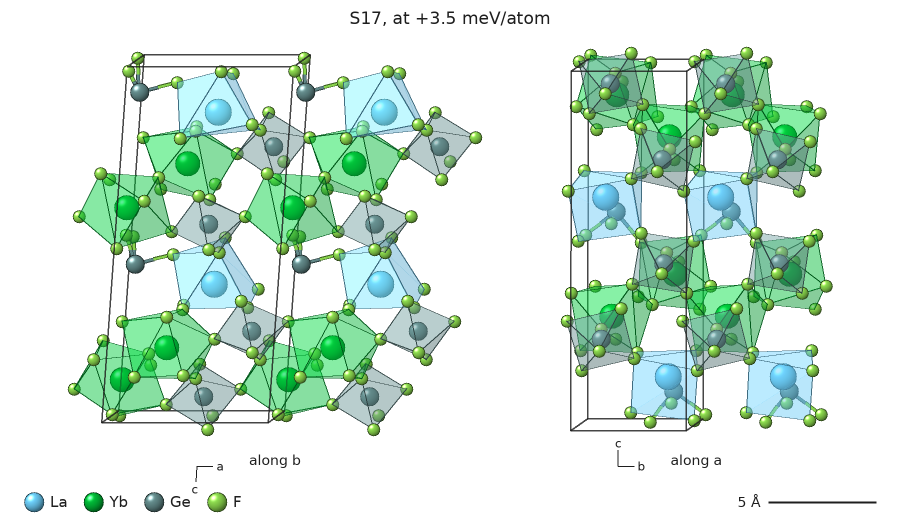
S17, at +3.5 meV/atom, seen along b (left) and along a (right), with its conventional cell outlined. Polyhedra are drawn round La, Yb and Ge where four to nine neighbours enclose it.

S18, with 50 atoms in the cell that was calculated:
P1; a 5.388, b 7.856, c 16.645, α 95.2, β 90.0, γ 90.0
La 0.827 0.524 0.638
La 0.267 0.524 0.138
Yb 0.794 0.012 0.905
Yb 0.293 0.312 0.797
Yb 0.299 0.013 0.405
Yb 0.799 0.313 0.297
Ge 0.801 0.046 0.581
Ge 0.773 0.511 0.950
Ge 0.276 0.822 0.748
Ge 0.292 0.045 0.081
Ge 0.320 0.512 0.451
Ge 0.816 0.822 0.248
F 0.221 0.603 0.764
F 0.965 0.456 0.865
F 0.055 0.547 0.515
F 0.531 0.377 0.700
F 0.077 0.998 0.515
F 0.806 0.268 0.553
F 0.514 0.571 0.537
F 0.030 0.316 0.701
F 0.597 0.994 0.491
F 0.299 0.036 0.724
F 0.625 0.174 0.826
F 0.792 0.730 0.929
F 0.760 0.294 0.973
F 0.985 0.866 0.799
F 0.452 0.859 0.837
F 0.499 0.486 0.889
F 0.127 0.146 0.876
F 0.103 0.773 0.656
F 0.555 0.758 0.694
F 0.639 0.860 0.337
F 0.594 0.486 0.389
F 0.580 0.571 0.036
F 0.063 0.317 0.201
F 0.496 0.994 0.991
F 0.287 0.267 0.053
F 0.038 0.547 0.014
F 0.870 0.603 0.265
F 0.016 0.997 0.015
F 0.795 0.036 0.224
F 0.966 0.146 0.376
F 0.301 0.730 0.430
F 0.333 0.294 0.473
F 0.562 0.377 0.200
F 0.108 0.866 0.299
F 0.128 0.456 0.365
F 0.468 0.174 0.326
F 0.537 0.758 0.194
F 0.990 0.772 0.156
La has 7 F at 2.27–2.46 Å; Yb has 8 F at 2.11–2.43 Å; Ge has 3 or 6 F at 1.76–1.87 Å.
Volume 14.03 Å³/atom. Energy +3.5 meV/atom.

S40, with 50 atoms in the cell that was calculated:
P1; a 7.929, b 8.034, c 11.936, α 86.9, β 73.4, γ 79.8
La 0.036 0.601 0.252
La 0.798 0.487 0.835
Yb 0.174 0.101 0.880
Yb 0.562 0.000 0.560
Yb 0.565 0.504 0.540
Yb 0.654 0.001 0.197
Ge 0.584 0.511 0.201
Ge 0.049 0.804 0.554
Ge 0.696 0.014 0.858
Ge 0.129 0.076 0.222
Ge 0.253 0.583 0.884
Ge 0.130 0.312 0.545
F 0.650 0.532 0.048
F 0.125 0.662 0.423
F 0.555 0.737 0.217
F 0.809 0.548 0.419
F 0.168 0.854 0.201
F 0.702 0.017 0.707
F 0.812 0.480 0.198
F 0.963 0.630 0.652
F 0.829 0.850 0.515
F 0.480 0.767 0.544
F 0.935 0.000 0.824
F 0.523 0.489 0.357
F 0.215 0.814 0.904
F 0.695 0.465 0.672
F 0.873 0.804 0.161
F 0.896 0.098 0.228
F 0.032 0.607 0.873
F 0.716 0.791 0.859
F 0.459 0.029 0.903
F 0.168 0.103 0.066
F 0.614 0.977 0.375
F 0.112 0.299 0.236
F 0.940 0.276 0.942
F 0.603 0.282 0.189
F 0.470 0.566 0.898
F 0.368 0.060 0.203
F 0.645 0.237 0.522
F 0.064 0.282 0.711
F 0.350 0.030 0.717
F 0.169 0.557 0.038
F 0.084 0.049 0.373
F 0.665 0.236 0.858
F 0.302 0.433 0.564
F 0.313 0.127 0.518
F 0.358 0.525 0.205
F 0.693 0.008 0.010
F 0.276 0.353 0.867
F 0.339 0.603 0.731
La has 8 or 9 F at 2.32–2.57 Å; Yb has 6 or 7 F at 2.05–2.46 Å (uncounted ones from 2.53); Ge has 3 or 6 F at 1.74–1.92 Å.
Volume 14.34 Å³/atom. Energy +5.7 meV/atom.
By those neighbours, no two La share an anion; the Yb polyhedra share corners with one another and form chains; no two Ge share an anion. All the bonds between cations and anions together form a three-dimensional network.

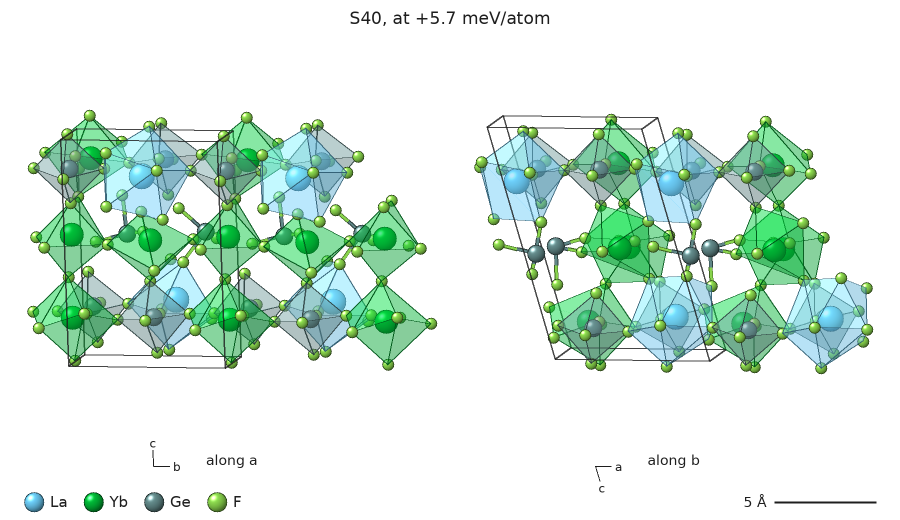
S40, at +5.7 meV/atom, seen along a (left) and along b (right), with its conventional cell outlined. Polyhedra are drawn round La, Yb and Ge where four to nine neighbours enclose it.

S42, with 50 atoms in the cell that was calculated:
P1; a 5.324, b 8.349, c 16.683, α 92.0, β 90.7, γ 90.8
La 0.291 0.026 0.402
La 0.274 0.498 0.120
Yb 0.799 0.016 0.876
Yb 0.306 0.385 0.818
Yb 0.786 0.507 0.640
Yb 0.788 0.672 0.305
Ge 0.779 0.044 0.592
Ge 0.820 0.588 0.971
Ge 0.304 0.811 0.730
Ge 0.782 0.216 0.241
Ge 0.298 0.045 0.053
Ge 0.284 0.547 0.465
F 0.341 0.648 0.795
F 0.068 0.515 0.909
F 0.102 0.532 0.556
F 0.494 0.396 0.704
F 0.967 0.024 0.499
F 0.845 0.266 0.594
F 0.564 0.521 0.526
F 0.993 0.420 0.738
F 0.509 0.082 0.525
F 0.278 0.975 0.670
F 0.565 0.196 0.831
F 0.786 0.756 0.910
F 0.867 0.424 0.035
F 0.108 0.901 0.806
F 0.583 0.895 0.778
F 0.596 0.477 0.909
F 0.062 0.202 0.856
F 0.028 0.716 0.685
F 0.508 0.707 0.660
F 0.634 0.877 0.363
F 0.469 0.564 0.378
F 0.568 0.650 0.034
F 0.050 0.276 0.182
F 0.481 0.004 0.958
F 0.320 0.262 0.030
F 0.053 0.693 0.031
F 0.808 0.407 0.293
F 0.000 0.031 0.991
F 0.762 0.032 0.191
F 0.984 0.145 0.318
F 0.309 0.758 0.483
F 0.261 0.337 0.448
F 0.578 0.309 0.170
F 0.110 0.825 0.323
F 0.996 0.576 0.411
F 0.513 0.176 0.302
F 0.493 0.646 0.217
F 0.980 0.625 0.194
La has 8 F at 2.25–2.69 Å; Yb has 7 F at 2.11–2.30 Å; Ge has 3 or 6 F at 1.72–1.89 Å.
Volume 14.82 Å³/atom. Energy +5.8 meV/atom.
By those neighbours, no two La share an anion; the Yb polyhedra share corners with one another and form isolated groups and chains; no two Ge share an anion. All the bonds between cations and anions together form a three-dimensional network.

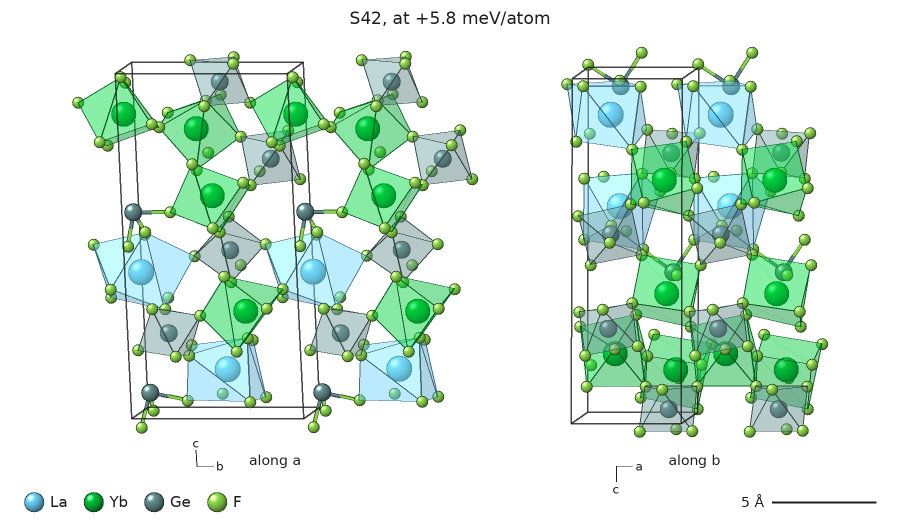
S42, at +5.8 meV/atom, seen along a (left) and along b (right), with its conventional cell outlined. Polyhedra are drawn round La, Yb and Ge where four to nine neighbours enclose it.

S69, with 25 atoms in the cell that was calculated:
P1; a 5.243, b 8.358, c 8.670, α 89.2, β 74.1, γ 88.5
La 0.545 0.504 0.271
Yb 0.305 0.996 0.781
Yb 0.873 0.629 0.651
Ge 0.640 0.988 0.148
Ge 0.237 0.434 0.957
Ge 0.944 0.197 0.494
F 0.924 0.363 0.626
F 0.011 0.540 0.868
F 0.469 0.334 0.045
F 0.815 0.603 0.418
F 0.510 0.968 0.966
F 0.666 0.764 0.156
F 0.955 0.367 0.108
F 0.268 0.609 0.499
F 0.980 0.995 0.005
F 0.971 0.033 0.370
F 0.557 0.802 0.678
F 0.233 0.259 0.842
F 0.256 0.597 0.085
F 0.199 0.110 0.577
F 0.693 0.107 0.654
F 0.505 0.512 0.803
F 0.032 0.834 0.732
F 0.194 0.305 0.352
F 0.687 0.288 0.420
La has 8 F at 2.28–2.60 Å; Yb has 7 F at 2.11–2.30 Å; Ge has 3 or 6 F at 1.73–1.89 Å.
Volume 14.61 Å³/atom. Energy +7.2 meV/atom.
By those neighbours, no two La share an anion; the Yb polyhedra share corners with one another and form chains; no two Ge share an anion. All the bonds between cations and anions together form a three-dimensional network.

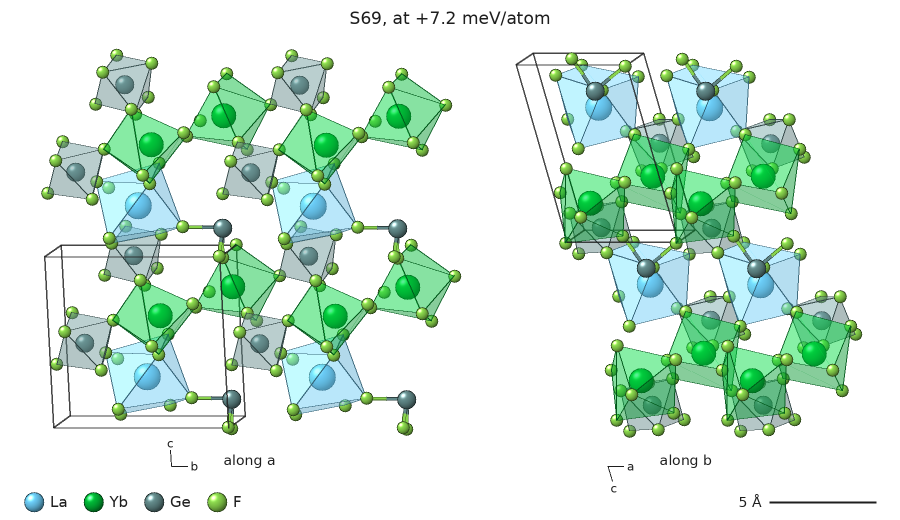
S69, at +7.2 meV/atom, seen along a (left) and along b (right), with its conventional cell outlined. Polyhedra are drawn round La, Yb and Ge where four to nine neighbours enclose it.

The lowest state's formation energy from the elements is -3.375 eV per atom. It lies at +27.1 meV/atom against the lowest mixture of the competing phases that were tried. At 0 K in this potential, LaYb2Ge3F19 is unstable against decomposition into YbGeF7, LaF3, Ge and LaGeF7. In this potential, at 100 K LaYb2Ge3F19 is unstable, and would split into Ge, LaF3, LaGeF7 and YbGeF7; at 200, 300 and 450 K it is unstable, and would split into Ge, LaGeF7, YbF3 and YbGeF7; at 600 K it is unstable, and would split into Ge, LaF3, YbF3 and GeF4 gas; at 750 and 900 K it is unstable, and would split into LaF3, YbF3, GeF2 gas and GeF4 gas.
